# The statistical mechanics of TbNd2Zr3

TbNd2Zr3 is treated as an alloy, with no charges. This works out the orderings within each of its polymorphs, which polymorph is lowest at each temperature, and whether it would split into other compounds. These energies come from a learned interatomic potential, not from DFT, and are for static structures at zero pressure. Heights are in meV per atom above the lowest state that the search found. A structure is given by its space group, its conventional cell in Å and degrees, and one atom of each site, with its Wyckoff position and fractional coordinates. Wave vectors and meshes refer to the primitive cell that was calculated, which isn't always the one printed. An atom's neighbours are those within 1.2 times the distance of its nearest, with each distance scaled by the two atoms' covalent radii, and any within the sum of those radii.

## Exchanges

The energy in eV to exchange two atoms and relax, from the cheapest to the dearest exchange tried:
In S4, in a cell of 48 atoms: Zr with Nd, 0.40 to 1.07; Zr with Tb, 0.26 to 0.74; Nd with Tb, -0.02 to 0.12.
In S393, in a cell of 48 atoms: Zr with Nd, 0.47 to 0.73; Zr with Tb, 0.20 to 0.42; Nd with Tb, 0.08 to 0.15.
In S576, in a cell of 48 atoms: Zr with Nd, 0.45 to 0.85; Zr with Tb, 0.24 to 0.45; Nd with Tb, -0.03 to 0.13.
In S1440, in a cell of 48 atoms: Zr with Nd, 0.37 to 0.67; Zr with Tb, 0.08 to 0.38; Nd with Tb, 0.01 to 0.10.

## Framework F1

Framework F1 was taken from state S4. In its cell of 48 atoms, Zr, Nd and Tb share sites, which gives 23717177328413240100 arrangements. With the shared sites taken as alike it has space group P63/mmc, and 192 symmetry operations map the cell on itself. 3978 distinct ones were relaxed. A lattice cluster expansion proposed most of them, by importance sampling, but every energy is the potential's own. In 180 the atoms left the framework as they relaxed.

At 300 K, kT = 0.02585 eV. For F1, the 10 largest terms g exp(−ΔE/kT), with ΔE in eV for the cell of 48 atoms above its lowest ordering, and g the number of arrangements that an ordering stands for:
192 × exp(−0.0587/0.02585) = 19.82
12 × exp(−0.0000/0.02585) = 12
192 × exp(−0.0727/0.02585) = 11.53
96 × exp(−0.0589/0.02585) = 9.837
96 × exp(−0.0590/0.02585) = 9.782
96 × exp(−0.0655/0.02585) = 7.613
1242 × exp(−0.1328/0.02585) = 7.308
6.791e+04 × exp(−0.2367/0.02585) = 7.16
2253 × exp(−0.1512/0.02585) = 6.51
192 × exp(−0.0910/0.02585) = 5.681
The other 3968 orderings add 134.4.
Z = 231.6, so F = −kT ln Z = -0.1408 eV for the cell, or -2.93 meV/atom. The mean ΔE is 0.1210 eV, so S = ln Z + ⟨ΔE⟩/kT = 5.445 + 4.681 = 10.127 k for the cell, against ln 23717177328413240100 = 44.613 k for a random arrangement.

At 900 K, kT = 0.07756 eV. For F1, the 10 largest terms g exp(−ΔE/kT), with ΔE in eV for the cell of 48 atoms above its lowest ordering, and g the number of arrangements that an ordering stands for:
6.769e+08 × exp(−0.8807/0.07756) = 7921
4.433e+05 × exp(−0.3132/0.07756) = 7819
4.11e+07 × exp(−0.6940/0.07756) = 5338
2.337e+07 × exp(−0.6641/0.07756) = 4464
5.811e+06 × exp(−0.5604/0.07756) = 4226
4.286e+07 × exp(−0.7200/0.07756) = 3986
1.092e+09 × exp(−0.9720/0.07756) = 3934
5.567e+05 × exp(−0.3876/0.07756) = 3760
6.791e+04 × exp(−0.2367/0.07756) = 3208
8.124e+06 × exp(−0.6096/0.07756) = 3133
The other 3968 orderings add 1.913e+05.
Z = 2.391e+05, so F = −kT ln Z = -0.9605 eV for the cell, or -20.01 meV/atom. The mean ΔE is 0.7294 eV, so S = ln Z + ⟨ΔE⟩/kT = 12.385 + 9.405 = 21.790 k for the cell, against ln 23717177328413240100 = 44.613 k for a random arrangement.

For F1 against temperature: the mean energy and the free energy of the arrangements (meV/atom above the lowest state, without vibrations), their entropy and heat capacity (k per atom), the lowest ordering's share, and the Warren–Cowley parameters of nearest shared sites (Zr-Nd, Zr-Tb, Nd-Tb), which are negative where unlike neighbours are commoner than by chance. Where the atoms' sizes differ much, that shell can miss the longer bonds, and since the parameters are normalised by the overall composition they can then pass their usual bounds. An ordering's symmetry copies count as arrangements here. A random arrangement's entropy is 0.929 k per atom.
100 K: E +0.1, F -0.5, S 0.059, C 0.048, lowest 96%, α 0.92 0.17 -0.25; 2.1% has left the framework
200 K: E +1.3, F -1.3, S 0.152, C 0.160, lowest 28%, α 0.88 0.25 -0.28; 36% has left the framework; 4.3% rests on samples worth 6 independent ones
300 K: E +2.5, F -2.9, S 0.211, C 0.142, lowest 5.2%, α 0.84 0.32 -0.35; 41% has left the framework; 25% rests on samples worth 16 independent ones
450 K: E +4.4, F -6.1, S 0.270, C 0.156, lowest 0.7%, α 0.79 0.41 -0.47; 24% has left the framework; 61% rests on samples worth 20 independent ones
600 K: E +7.0, F -9.9, S 0.326, C 0.254, lowest 0.1%, α 0.76 0.45 -0.53; 11% has left the framework; 83% rests on samples worth 30 independent ones
750 K: E +10.8, F -14.5, S 0.392, C 0.323, lowest under 0.05%, α 0.73 0.44 -0.53; 3.8% has left the framework; 94% rests on samples worth 68 independent ones
900 K: E +15.2, F -20.0, S 0.454, C 0.375, lowest under 0.05%, α 0.69 0.41 -0.51; 1.2% has left the framework; 98% rests on samples worth 117 independent ones
1050 K: E +22.3, F -26.4, S 0.537, C 0.847, lowest under 0.05%, α 0.62 0.35 -0.46; 100% rests on samples worth 173 independent ones
1200 K: E +38.1, F -34.3, S 0.700, C 1.390, lowest under 0.05%, α 0.41 0.22 -0.30; 100% rests on samples worth 371 independent ones
1500 K: E +57.3, F -55.3, S 0.871, C 0.263, lowest under 0.05%, α 0.14 0.06 -0.11; 100% rests on samples worth 404 independent ones
1800 K: E +61.1, F -78.2, S 0.898, C 0.088, lowest under 0.05%, α 0.08 0.04 -0.08; 100% rests on samples worth 473 independent ones

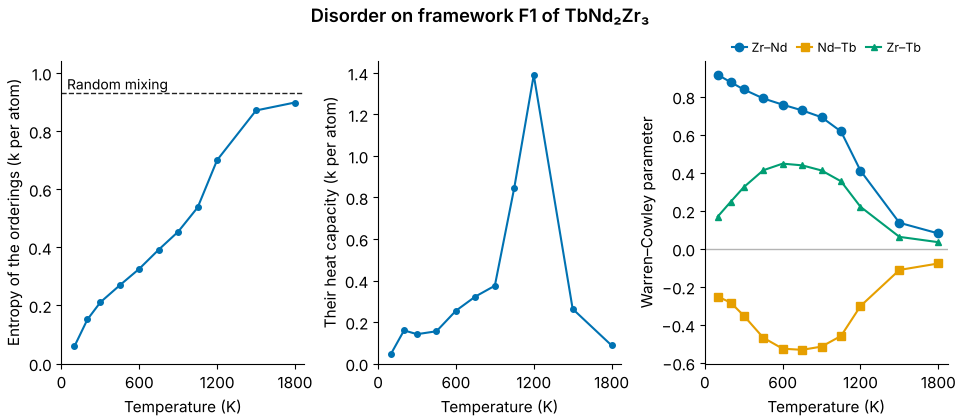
The orderings of framework F1 in equilibrium, without vibrations. Their entropy is 0.211 k per atom at 300 K and 0.454 at 900 K, against 0.929 for random mixing. A negative Warren–Cowley parameter means that unlike neighbours are commoner than by chance; up to 41% of the weight is on orderings that left the framework.

The lowest ordering of F1:
P21/m; a 5.473, b 5.193, c 23.516, α 90.0, β 90.0, γ 90.0
Tb 2e 0.532 0.750 0.250
Tb 2e 0.033 0.750 0.750
Nd 2e 0.500 0.750 0.051
Nd 2e 0.007 0.750 0.151
Nd 2e 0.001 0.750 0.949
Nd 2e 0.491 0.250 0.151
Zr 2e 0.925 0.250 0.534
Zr 2e 0.426 0.250 0.332
Zr 2e 0.422 0.250 0.604
Zr 2e 0.576 0.750 0.534
Zr 2e 0.074 0.750 0.332
Zr 2e 0.078 0.750 0.603
Tb has 11 neighbours at 3.15–3.71 Å; Nd has 12 neighbours at 3.50–3.84 Å; Zr has 11 or 12 neighbours at 3.12–3.52 Å.
Volume 27.85 Å³/atom. Energy 0.0 meV/atom.

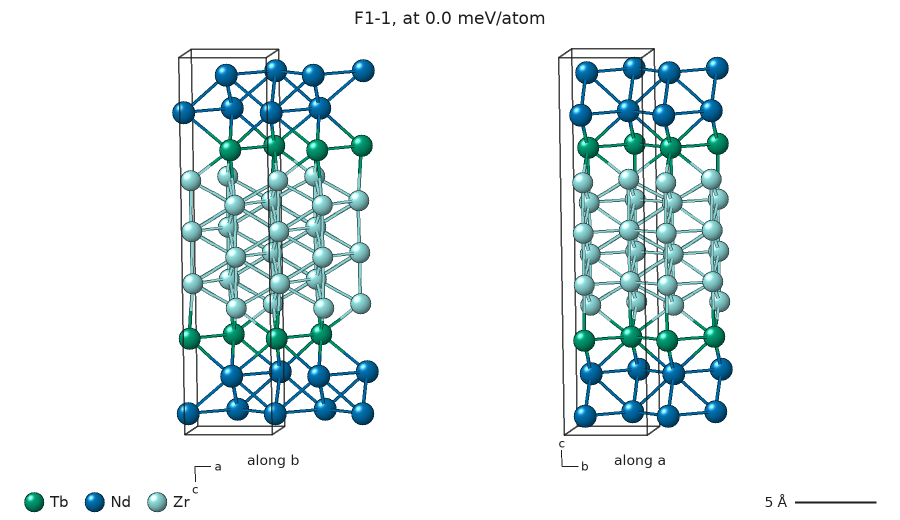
F1-1, at 0.0 meV/atom, seen along b (left) and along a (right), with its conventional cell outlined.

The special quasirandom structure of F1, relaxed:
P1; a 7.954, b 7.989, c 20.502, α 90.0, β 90.1, γ 94.5
Tb 0.825 0.662 0.892
Tb 0.840 0.671 0.216
Tb 0.918 0.078 0.733
Tb 0.086 0.407 0.647
Tb 0.655 0.337 0.305
Tb 0.175 0.838 0.480
Tb 0.165 0.831 0.816
Tb 0.170 0.838 0.648
Nd 0.080 0.417 0.978
Nd 0.669 0.329 0.484
Nd 0.918 0.082 0.394
Nd 0.095 0.401 0.309
Nd 0.095 0.408 0.482
Nd 0.827 0.661 0.400
Nd 0.665 0.327 0.650
Nd 0.583 0.919 0.978
Nd 0.582 0.922 0.814
Nd 0.326 0.164 0.217
Nd 0.425 0.577 0.734
Nd 0.592 0.913 0.312
Nd 0.161 0.846 0.979
Nd 0.411 0.594 0.217
Nd 0.427 0.580 0.560
Nd 0.166 0.848 0.309
Zr 0.083 0.408 0.813
Zr 0.835 0.685 0.570
Zr 0.821 0.668 0.062
Zr 0.675 0.324 0.132
Zr 0.651 0.338 0.978
Zr 0.919 0.102 0.896
Zr 0.670 0.334 0.820
Zr 0.903 0.091 0.211
Zr 0.918 0.069 0.564
Zr 0.917 0.082 0.063
Zr 0.071 0.421 0.136
Zr 0.841 0.655 0.729
Zr 0.328 0.182 0.891
Zr 0.337 0.149 0.566
Zr 0.329 0.179 0.060
Zr 0.166 0.832 0.132
Zr 0.417 0.585 0.395
Zr 0.596 0.914 0.642
Zr 0.418 0.562 0.897
Zr 0.587 0.913 0.486
Zr 0.428 0.572 0.061
Zr 0.578 0.927 0.135
Zr 0.342 0.164 0.733
Zr 0.353 0.170 0.406
Tb has 12 neighbours at 3.16–3.77 Å; Nd has 11 or 12 neighbours at 3.15–3.77 Å (uncounted ones from 3.77); Zr has 11 or 12 neighbours at 3.03–3.77 Å.
Volume 27.06 Å³/atom. Energy +65.4 meV/atom.

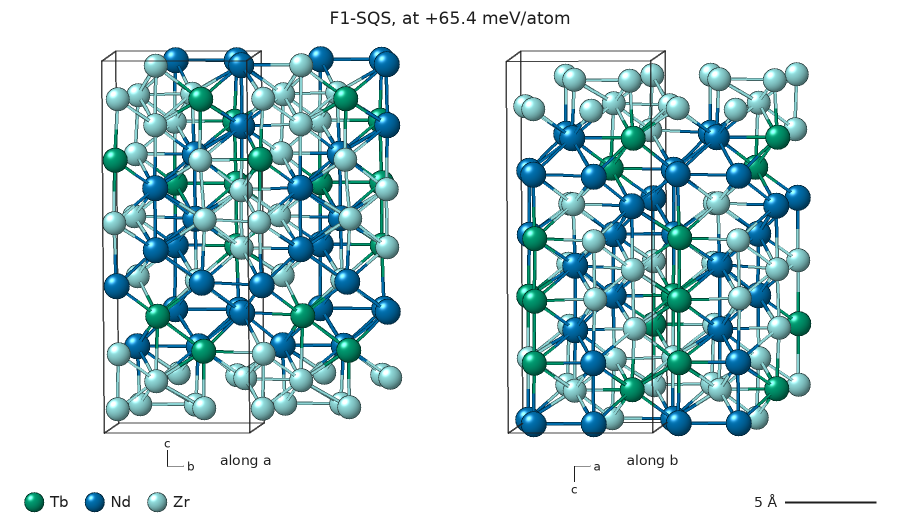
F1-SQS, at +65.4 meV/atom, seen along a (left) and along b (right), with its conventional cell outlined.

## Framework F2

Framework F2 was taken from state S393. In its cell of 48 atoms, Zr, Nd and Tb share sites, which gives 23717177328413240100 arrangements. With the shared sites taken as alike it has space group Pmm2, and 8 symmetry operations map the cell on itself. 1773 distinct ones were relaxed. A lattice cluster expansion proposed most of them, by importance sampling, but every energy is the potential's own. In 19 the atoms left the framework as they relaxed.

At 300 K, kT = 0.02585 eV. For F2, the 10 largest terms g exp(−ΔE/kT), with ΔE in eV for the cell of 48 atoms above its lowest ordering, and g the number of arrangements that an ordering stands for:
1 × exp(−0.0000/0.02585) = 1
4 × exp(−0.0729/0.02585) = 0.2388
4 × exp(−0.0729/0.02585) = 0.2383
4 × exp(−0.0757/0.02585) = 0.2136
4 × exp(−0.0781/0.02585) = 0.1947
7.277 × exp(−0.0937/0.02585) = 0.1941
4 × exp(−0.0915/0.02585) = 0.1162
18.21 × exp(−0.1312/0.02585) = 0.1139
4 × exp(−0.0942/0.02585) = 0.1047
4 × exp(−0.0943/0.02585) = 0.1043
The other 1763 orderings add 2.409.
Z = 4.927, so F = −kT ln Z = -0.0412 eV for the cell, or -0.86 meV/atom. The mean ΔE is 0.1117 eV, so S = ln Z + ⟨ΔE⟩/kT = 1.595 + 4.320 = 5.915 k for the cell, against ln 23717177328413240100 = 44.613 k for a random arrangement.

At 900 K, kT = 0.07756 eV. For F2, the 10 largest terms g exp(−ΔE/kT), with ΔE in eV for the cell of 48 atoms above its lowest ordering, and g the number of arrangements that an ordering stands for:
1.3e+09 × exp(−1.0383/0.07756) = 1993
1.227e+08 × exp(−0.8809/0.07756) = 1432
8.303e+07 × exp(−0.8510/0.07756) = 1424
4.581e+09 × exp(−1.1866/0.07756) = 1038
2.152e+08 × exp(−0.9523/0.07756) = 1000
1.531e+07 × exp(−0.7479/0.07756) = 993.2
1.028e+09 × exp(−1.0832/0.07756) = 884.2
9.222e+06 × exp(−0.7179/0.07756) = 880.2
2.011e+09 × exp(−1.1376/0.07756) = 857.9
6.885e+08 × exp(−1.0614/0.07756) = 784.3
The other 1763 orderings add 4.992e+04.
Z = 6.121e+04, so F = −kT ln Z = -0.8548 eV for the cell, or -17.81 meV/atom. The mean ΔE is 1.0693 eV, so S = ln Z + ⟨ΔE⟩/kT = 11.022 + 13.787 = 24.809 k for the cell, against ln 23717177328413240100 = 44.613 k for a random arrangement.

For F2 against temperature: the mean energy and the free energy of the arrangements (meV/atom above the lowest state, without vibrations), their entropy and heat capacity (k per atom), the lowest ordering's share, and the Warren–Cowley parameters of nearest shared sites (Zr-Nd, Zr-Tb, Nd-Tb), which are negative where unlike neighbours are commoner than by chance. Where the atoms' sizes differ much, that shell can miss the longer bonds, and since the parameters are normalised by the overall composition they can then pass their usual bounds. An ordering's symmetry copies count as arrangements here. A random arrangement's entropy is 0.929 k per atom.
100 K: E +14.7, F +14.6, S 0.001, C 0.006, lowest 100%, α 0.90 0.17 0.46
200 K: E +15.3, F +14.5, S 0.044, C 0.155, lowest 69%, α 0.88 0.20 0.35; 5.7% rests on samples worth 5 independent ones
300 K: E +17.0, F +13.8, S 0.123, C 0.227, lowest 20%, α 0.84 0.28 0.16; 33% rests on samples worth 32 independent ones
450 K: E +20.4, F +11.5, S 0.230, C 0.314, lowest 2.0%, α 0.79 0.36 -0.03; 79% rests on samples worth 125 independent ones
600 K: E +25.0, F +7.9, S 0.332, C 0.392, lowest 0.2%, α 0.75 0.38 -0.11; 96% rests on samples worth 126 independent ones
750 K: E +30.5, F +2.9, S 0.427, C 0.462, lowest under 0.05%, α 0.70 0.34 -0.14; 99% rests on samples worth 112 independent ones
900 K: E +36.9, F -3.2, S 0.517, C 0.515, lowest under 0.05%, α 0.63 0.28 -0.13; 100% rests on samples worth 132 independent ones
1050 K: E +43.4, F -10.4, S 0.594, C 0.482, lowest under 0.05%, α 0.55 0.22 -0.11; 100% rests on samples worth 170 independent ones
1200 K: E +49.4, F -18.5, S 0.656, C 0.443, lowest under 0.05%, α 0.47 0.17 -0.08; 100% rests on samples worth 196 independent ones
1500 K: E +60.1, F -36.7, S 0.749, C 0.376, lowest under 0.05%, α 0.35 0.11 -0.03; 100% rests on samples worth 222 independent ones
1800 K: E +68.5, F -56.9, S 0.808, C 0.273, lowest under 0.05%, α 0.27 0.08 -0.01; 100% rests on samples worth 217 independent ones

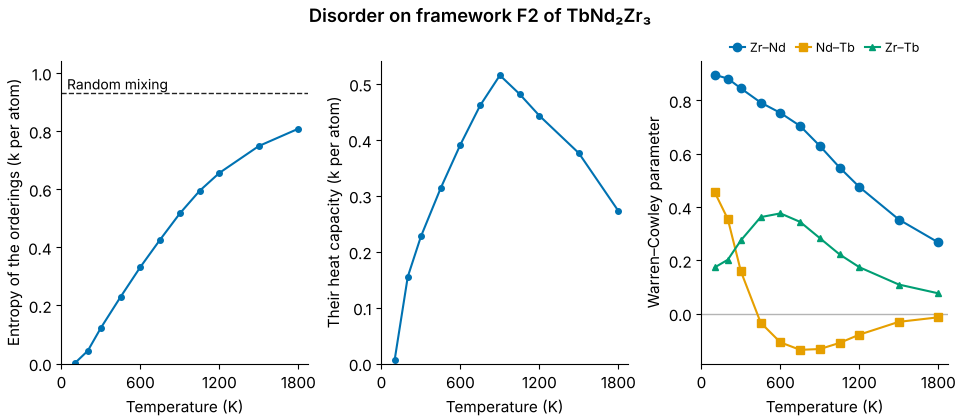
The orderings of framework F2 in equilibrium, without vibrations. Their entropy is 0.123 k per atom at 300 K and 0.517 at 900 K, against 0.929 for random mixing. A negative Warren–Cowley parameter means that unlike neighbours are commoner than by chance.

The lowest ordering of F2:
Pm; a 3.317, b 5.240, c 37.396, α 90.0, β 90.0, γ 90.0
Tb 1b 0.951 0.500 0.636
Tb 1a 0.950 0.000 0.896
Tb 1b 0.954 0.500 0.136
Tb 1a 0.957 0.000 0.396
Nd 1b 0.955 0.500 0.538
Nd 1a 0.453 0.000 0.586
Nd 1a 0.949 0.000 0.992
Nd 1b 0.449 0.500 0.947
Nd 1b 0.950 0.500 0.040
Nd 1a 0.451 0.000 0.085
Nd 1a 0.456 0.000 0.492
Nd 1b 0.457 0.500 0.445
Zr 1a 0.951 0.000 0.742
Zr 1a 0.451 0.000 0.671
Zr 1b 0.450 0.500 0.861
Zr 1a 0.450 0.000 0.816
Zr 1b 0.451 0.500 0.717
Zr 1b 0.950 0.500 0.790
Zr 1a 0.955 0.000 0.242
Zr 1a 0.455 0.000 0.171
Zr 1b 0.457 0.500 0.361
Zr 1a 0.457 0.000 0.315
Zr 1b 0.456 0.500 0.216
Zr 1b 0.957 0.500 0.290
Tb has 13 or 14 neighbours at 3.32–3.95 Å; Nd has 10 to 13 neighbours at 3.15–3.95 Å (uncounted ones from 3.95); Zr has 11 or 12 neighbours at 3.12–3.45 Å.
Volume 27.08 Å³/atom. Energy +14.6 meV/atom.

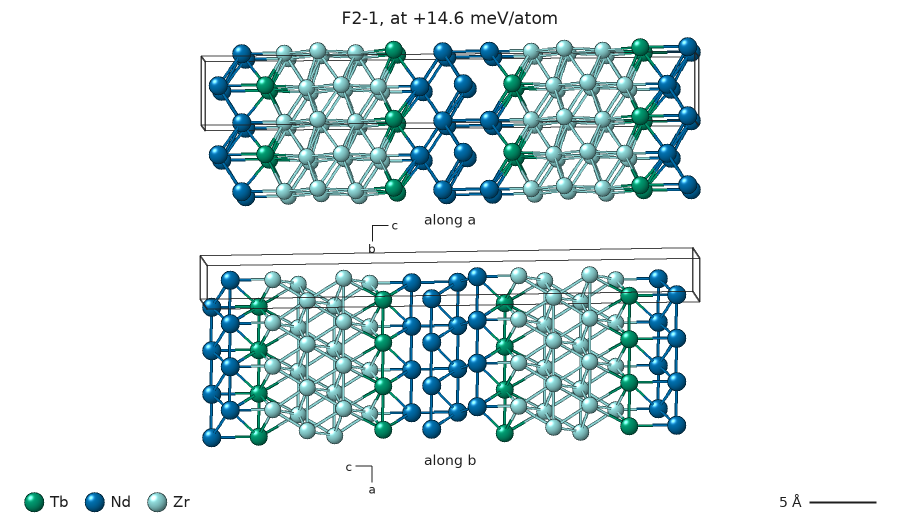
F2-1, at +14.6 meV/atom, seen along a (above) and along b (below), with its conventional cell outlined.

The special quasirandom structure of F2, relaxed:
P1; a 6.101, b 6.348, c 37.431, α 87.6, β 87.7, γ 63.8
Tb 0.657 0.276 0.564
Tb 0.587 0.459 0.996
Tb 0.114 0.365 0.606
Tb 0.323 0.185 0.036
Tb 0.820 0.189 0.075
Tb 0.772 0.166 0.322
Tb 0.970 0.537 0.698
Tb 0.047 0.443 0.208
Nd 0.432 0.611 0.747
Nd 0.547 0.443 0.650
Nd 0.533 0.080 0.718
Nd 0.538 0.421 0.243
Nd 0.800 0.185 0.161
Nd 0.536 0.913 0.208
Nd 0.307 0.192 0.122
Nd 0.516 0.411 0.404
Nd 0.758 0.744 0.540
Nd 0.110 0.975 0.672
Nd 0.368 0.713 0.834
Nd 0.090 0.455 0.957
Nd 0.890 0.697 0.793
Nd 0.031 0.931 0.243
Nd 0.301 0.635 0.495
Nd 0.835 0.606 0.452
Zr 0.201 0.170 0.521
Zr 0.621 0.946 0.879
Zr 0.875 0.205 0.839
Zr 0.601 0.953 0.958
Zr 0.614 0.439 0.911
Zr 0.393 0.205 0.806
Zr 0.524 0.893 0.368
Zr 0.788 0.117 0.477
Zr 0.286 0.082 0.442
Zr 0.285 0.158 0.295
Zr 0.201 0.838 0.585
Zr 0.985 0.158 0.761
Zr 0.118 0.440 0.877
Zr 0.077 0.940 0.996
Zr 0.658 0.894 0.626
Zr 0.105 0.947 0.914
Zr 0.827 0.704 0.038
Zr 0.311 0.693 0.074
Zr 0.297 0.686 0.155
Zr 0.042 0.389 0.369
Zr 0.275 0.663 0.322
Zr 0.806 0.687 0.119
Zr 0.017 0.900 0.395
Zr 0.788 0.658 0.295
Tb has 11 to 13 neighbours at 3.06–3.71 Å; Nd has 11 to 14 neighbours at 2.98–3.78 Å (uncounted ones from 3.88); Zr has 10 to 13 neighbours at 2.95–3.71 Å (uncounted ones from 3.51).
Volume 27.07 Å³/atom. Energy +95.7 meV/atom.

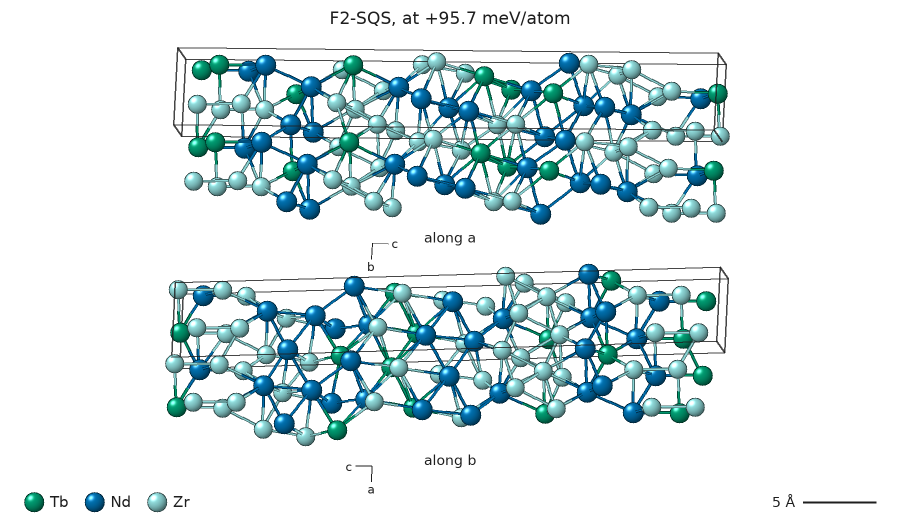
F2-SQS, at +95.7 meV/atom, seen along a (above) and along b (below), with its conventional cell outlined.

## Framework F3

Framework F3 was taken from state S1440. In its cell of 48 atoms, Zr, Nd and Tb share sites, which gives 23717177328413240100 arrangements. With the shared sites taken as alike it has space group Pmm2, and 8 symmetry operations map the cell on itself. 1923 distinct ones were relaxed. A lattice cluster expansion proposed most of them, by importance sampling, but every energy is the potential's own. In 5 the atoms left the framework as they relaxed.

At 300 K, kT = 0.02585 eV. For F3, the 10 largest terms g exp(−ΔE/kT), with ΔE in eV for the cell of 48 atoms above its lowest ordering, and g the number of arrangements that an ordering stands for:
1036 × exp(−0.1214/0.02585) = 9.467
97.73 × exp(−0.0679/0.02585) = 7.077
565.5 × exp(−0.1181/0.02585) = 5.861
1.496e+04 × exp(−0.2064/0.02585) = 5.091
4842 × exp(−0.1794/0.02585) = 4.695
289.9 × exp(−0.1068/0.02585) = 4.666
220.5 × exp(−0.1000/0.02585) = 4.603
2.581e+04 × exp(−0.2238/0.02585) = 4.485
1239 × exp(−0.1460/0.02585) = 4.373
1235 × exp(−0.1484/0.02585) = 3.967
The other 1913 orderings add 199.8.
Z = 254, so F = −kT ln Z = -0.1432 eV for the cell, or -2.98 meV/atom. The mean ΔE is 0.1445 eV, so S = ln Z + ⟨ΔE⟩/kT = 5.538 + 5.590 = 11.127 k for the cell, against ln 23717177328413240100 = 44.613 k for a random arrangement.

At 900 K, kT = 0.07756 eV. For F3, the 10 largest terms g exp(−ΔE/kT), with ΔE in eV for the cell of 48 atoms above its lowest ordering, and g the number of arrangements that an ordering stands for:
1.391e+10 × exp(−0.9485/0.07756) = 6.79e+04
1.039e+10 × exp(−0.9282/0.07756) = 6.59e+04
1.882e+10 × exp(−0.9782/0.07756) = 6.265e+04
2.468e+10 × exp(−1.0000/0.07756) = 6.204e+04
1.286e+09 × exp(−0.7774/0.07756) = 5.703e+04
1.222e+10 × exp(−0.9616/0.07756) = 5.037e+04
9.1e+10 × exp(−1.1204/0.07756) = 4.842e+04
1.352e+08 × exp(−0.6230/0.07756) = 4.387e+04
2.857e+09 × exp(−0.8676/0.07756) = 3.956e+04
4.653e+09 × exp(−0.9059/0.07756) = 3.935e+04
The other 1913 orderings add 2.707e+06.
Z = 3.244e+06, so F = −kT ln Z = -1.1627 eV for the cell, or -24.22 meV/atom. The mean ΔE is 0.9198 eV, so S = ln Z + ⟨ΔE⟩/kT = 14.992 + 11.859 = 26.852 k for the cell, against ln 23717177328413240100 = 44.613 k for a random arrangement.

For F3 against temperature: the mean energy and the free energy of the arrangements (meV/atom above the lowest state, without vibrations), their entropy and heat capacity (k per atom), the lowest ordering's share, and the Warren–Cowley parameters of nearest shared sites (Zr-Nd, Zr-Tb, Nd-Tb), which are negative where unlike neighbours are commoner than by chance. Where the atoms' sizes differ much, that shell can miss the longer bonds, and since the parameters are normalised by the overall composition they can then pass their usual bounds. An ordering's symmetry copies count as arrangements here. A random arrangement's entropy is 0.929 k per atom.
100 K: E +22.3, F +21.8, S 0.068, C 0.092, lowest 16%, α 0.82 0.51 -0.02; 7.0% rests on samples worth 11 independent ones
200 K: E +23.5, F +20.8, S 0.156, C 0.151, lowest 2.6%, α 0.80 0.51 -0.13; 58% rests on samples worth 35 independent ones
300 K: E +25.1, F +19.1, S 0.232, C 0.244, lowest 0.4%, α 0.78 0.50 -0.21; 87% rests on samples worth 77 independent ones
450 K: E +28.5, F +15.4, S 0.339, C 0.245, lowest under 0.05%, α 0.75 0.46 -0.31; 98% rests on samples worth 100 independent ones
600 K: E +31.9, F +10.5, S 0.414, C 0.300, lowest under 0.05%, α 0.71 0.43 -0.38; 100% rests on samples worth 119 independent ones
750 K: E +36.3, F +4.7, S 0.490, C 0.369, lowest under 0.05%, α 0.65 0.39 -0.40; 100% rests on samples worth 145 independent ones
900 K: E +41.2, F -2.1, S 0.559, C 0.399, lowest under 0.05%, α 0.58 0.33 -0.37; 100% rests on samples worth 147 independent ones
1050 K: E +46.6, F -9.8, S 0.623, C 0.422, lowest under 0.05%, α 0.51 0.27 -0.32; 100% rests on samples worth 175 independent ones
1200 K: E +52.0, F -18.2, S 0.679, C 0.404, lowest under 0.05%, α 0.44 0.22 -0.27; 100% rests on samples worth 217 independent ones
1500 K: E +61.3, F -36.9, S 0.759, C 0.315, lowest under 0.05%, α 0.33 0.14 -0.18; 100% rests on samples worth 246 independent ones
1800 K: E +68.5, F -57.2, S 0.810, C 0.246, lowest under 0.05%, α 0.24 0.10 -0.13; 100% rests on samples worth 238 independent ones

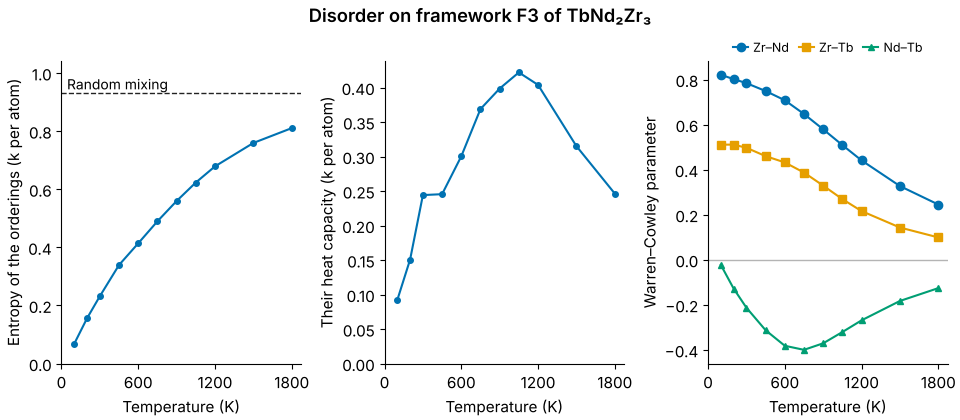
The orderings of framework F3 in equilibrium, without vibrations. Their entropy is 0.232 k per atom at 300 K and 0.559 at 900 K, against 0.929 for random mixing. A negative Warren–Cowley parameter means that unlike neighbours are commoner than by chance.

The lowest ordering of F3:
P1; a 3.294, b 10.160, c 19.323, α 90.0, β 89.9, γ 90.0
Tb 0.496 0.000 0.189
Tb 0.003 0.260 0.652
Tb 0.501 0.000 0.743
Tb 0.001 0.740 0.652
Nd 0.998 0.248 0.465
Nd 0.498 0.000 0.371
Nd 0.501 0.000 0.559
Nd 0.998 0.263 0.277
Nd 0.001 0.752 0.465
Nd 0.498 0.500 0.370
Nd 0.501 0.500 0.557
Nd 0.994 0.738 0.277
Zr 0.997 0.000 0.041
Zr 0.001 0.269 0.819
Zr 0.999 0.000 0.890
Zr 0.996 0.257 0.114
Zr 0.498 0.238 0.968
Zr 0.998 0.500 0.032
Zr 0.496 0.500 0.181
Zr 0.001 0.731 0.819
Zr 0.500 0.500 0.890
Zr 0.997 0.743 0.114
Zr 0.502 0.500 0.735
Zr 0.498 0.762 0.967
Tb has 12 or 13 neighbours at 3.23–3.61 Å; Nd has 12 neighbours at 3.15–3.66 Å; Zr has 11 to 13 neighbours at 2.90–3.66 Å.
Volume 26.94 Å³/atom. Energy +22.1 meV/atom.

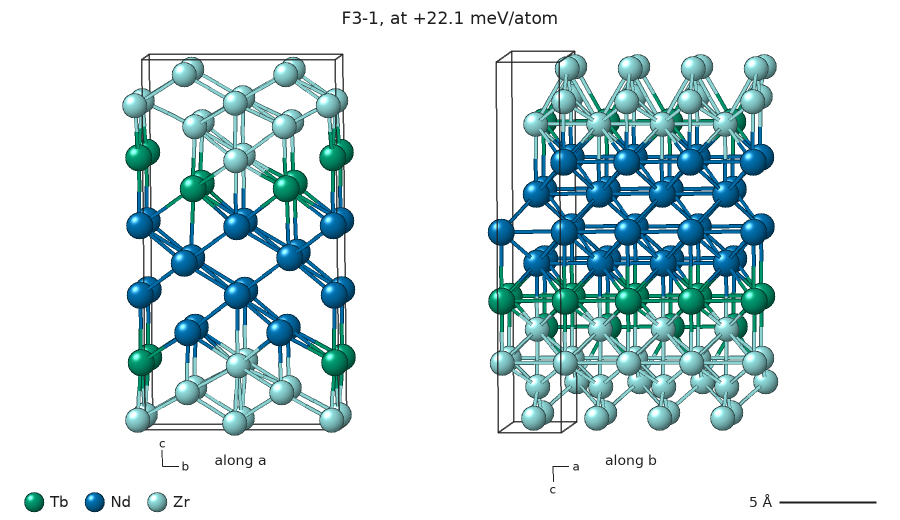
F3-1, at +22.1 meV/atom, seen along a (left) and along b (right), with its conventional cell outlined.

The special quasirandom structure of F3, relaxed:
P1; a 6.609, b 10.713, c 19.176, α 89.9, β 89.9, γ 72.3
Tb 0.736 0.014 0.389
Tb 0.860 0.260 0.467
Tb 0.509 0.493 0.203
Tb 0.887 0.233 0.643
Tb 0.632 0.253 0.973
Tb 0.122 0.752 0.130
Tb 0.002 0.497 0.549
Tb 0.402 0.241 0.632
Nd 0.632 0.736 0.464
Nd 0.746 0.011 0.207
Nd 0.993 0.997 0.879
Nd 0.621 0.748 0.291
Nd 0.377 0.754 0.968
Nd 0.133 0.739 0.466
Nd 0.234 0.014 0.372
Nd 0.511 0.997 0.881
Nd 0.264 0.996 0.550
Nd 0.124 0.736 0.296
Nd 0.245 0.503 0.038
Nd 0.368 0.260 0.800
Nd 0.983 0.510 0.886
Nd 0.373 0.255 0.292
Nd 0.995 0.509 0.718
Nd 0.122 0.240 0.969
Zr 0.995 0.002 0.048
Zr 0.625 0.743 0.799
Zr 0.771 0.980 0.560
Zr 0.620 0.754 0.637
Zr 0.627 0.752 0.125
Zr 0.764 0.975 0.720
Zr 0.507 0.486 0.384
Zr 0.757 0.508 0.048
Zr 0.840 0.268 0.803
Zr 0.500 0.505 0.872
Zr 0.494 0.505 0.554
Zr 0.877 0.254 0.129
Zr 0.876 0.265 0.291
Zr 0.498 0.517 0.716
Zr 0.501 0.001 0.049
Zr 0.244 0.011 0.193
Zr 0.138 0.739 0.799
Zr 0.132 0.754 0.638
Zr 0.265 0.976 0.723
Zr 0.855 0.768 0.978
Zr 0.361 0.274 0.464
Zr 0.005 0.484 0.373
Zr 0.995 0.491 0.201
Zr 0.367 0.251 0.127
Tb has 11 to 13 neighbours at 2.99–3.74 Å; Nd has 11 to 13 neighbours at 3.04–3.75 Å (uncounted ones from 3.82); Zr has 10 to 13 neighbours at 2.91–3.82 Å (uncounted ones from 3.68).
Volume 26.94 Å³/atom. Energy +93.3 meV/atom.

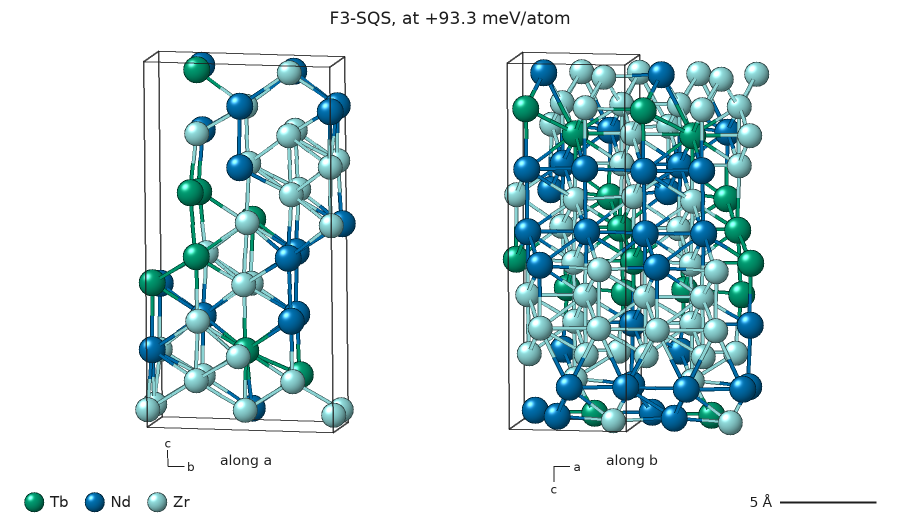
F3-SQS, at +93.3 meV/atom, seen along a (left) and along b (right), with its conventional cell outlined.

## Competing phases

53 phases of these elements were relaxed in the same potential. They are known or predicted structures, some with an element swapped. The lowest mixture of them with the composition TbNd2Zr3, by shares of the atoms, with formation energies in eV per atom:
0.1667 of Tb (P63/mmc), 0.0000
0.5000 of Zr (P63/mmc), 0.0000
0.3333 of Nd (P63/mmc), 0.0000
The mixture's formation energy is 0.0000 and that of the lowest state of TbNd2Zr3 is 0.0466 eV per atom, so the crystal lies 46.6 meV/atom above the mixture at 0 K, without zero-point energy. At 0 K in this potential, TbNd2Zr3 is unstable against decomposition into Tb, Zr and Nd. A competing phase that the list lacks would raise that height.

Other phases, with the space group that each started in, its formation energy in eV per atom and its height in meV per atom above that mixture's plane:
Zr (Ibam) 0.002, +2
Nd (Fm-3m) 0.003, +3
Nd (R-3m) 0.004, +4
TbNd3 (P-6m2) 0.006, +6
Tb (R-3m) 0.007, +7
Tb2Nd (R-3m) 0.009, +9
TbNd7 (Fm-3m) 0.010, +10
TbNd8 (I4/mmm) 0.010, +10
TbNd4 (R-3m) 0.011, +11
Tb3Nd (P-6m2) 0.012, +12
Nd (P63/mmc) 0.013, +13
Tb (P63/mmc) 0.014, +14
TbNd5 (Pmmn) 0.014, +14
Tb3Nd13 (Amm2) 0.014, +14
Tb2Nd7 (P-31m) 0.015, +15
Tb3Nd (P63/mmc) 0.019, +19
TbNd3 (Pm-3m) 0.020, +20
Tb5Nd7 (C2/m) 0.020, +20
Tb7Nd5 (C2/m) 0.020, +20
TbNd3 (I4/mmm) 0.020, +20
Tb4Nd (R-3m) 0.021, +21
TbNd2 (I4/mmm) 0.021, +21
Tb8Nd3 (R-3m) 0.022, +22
Tb3Nd7 (C2/m) 0.022, +22
TbNd3 (P63/mmc) 0.023, +23
TbNd (P-6m2) 0.024, +24
Tb8Nd (I4/mmm) 0.025, +25
Tb3Nd5 (Pmmm) 0.025, +25
Tb7Nd2 (P-31m) 0.026, +26
Tb7Nd (Fm-3m) 0.026, +26
Tb4Nd3 (C2/m) 0.026, +26
Tb13Nd3 (Amm2) 0.027, +27
Tb4Nd5 (I4/mmm) 0.027, +27
Tb5Nd (C2/m) 0.028, +28
Tb5Nd3 (P4/mmm) 0.028, +28
Tb3Nd4 (Immm) 0.028, +28
TbNd (P63/mmc) 0.028, +28
Tb3Nd2 (C2/m) 0.031, +31
Tb5Nd2 (C2/m) 0.032, +32
Tb7Nd3 (C2/m) 0.032, +32
Tb3Nd (I4/mmm) 0.032, +32
Tb3Nd (Pm-3m) 0.032, +32
Zr (Fm-3m) 0.034, +34
TbZr5 (P-62m) 0.041, +41
TbZr11 (P6/mmm) 0.059, +59
TbZr3 (P-6m2) 0.061, +61
TbZr (Pbcm) 0.062, +62
TbZr3 (P63/mmc) 0.070, +70
Zr (Im-3m) 0.088, +88

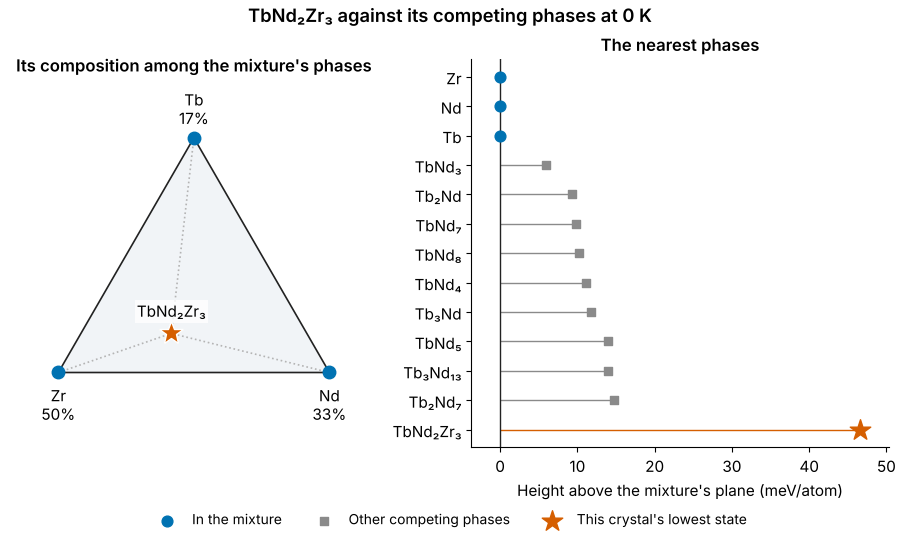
At 0 K the lowest state of TbNd2Zr3 lies 46.6 meV/atom above the lowest mixture of the competing phases that were tried, which by shares of the atoms is 50% Zr, 33% Nd and 17% Tb. On the right, the lowest form of each nearby phase is set against a plane through the mixture's energies.

## The polymorphs against temperature

A polymorph is one ordered structure, or one framework with all its orderings, and states of nearly the same structure count as one. Its free energy is its static energy, with the free energy of its own orderings if it has any, plus harmonic vibrations, which for a framework are interpolated between those of up to three orderings. The symmetry copies of a framework's lowest ordering don't count as entropy in it. Polymorphs don't mix: at each temperature the crystal takes the one of lowest free energy. The harmonic estimate flatters floppy frameworks, above all when hot, and knows nothing of melting. Orderings are worked out for only a few frameworks at most, so any other polymorph has no entropy of mixing, and its free energy is an upper bound.

The polymorphs in order of free energy at 300 K, with the space group (at a tolerance of its own, so it can differ from the other tables') and the volume in Å³/atom of the lowest state, and the energy in meV per atom above the products: static, and then the free energy at 100, 300, 600 and 900 K:
F1, Pbcm, 27.85: +46.6; +45.3, +40.3, +28.9, +13.6 (orderings of one framework)
F2, Pm, 27.08: +61.2; +60.3, +58.0, +50.3, +38.1 (orderings of one framework)
S522, P1, 27.02: +64.3; +63.7, +62.8, +52.6, +38.0 (orderings of one framework, which takes in F3; vibrations borrowed from the most alike state)
S2318, Amm2, 26.74: +81.1; +80.0, +78.1, +75.2, +72.3 (vibrations borrowed from the most alike state)
S2888, Pmm2, 27.56: +88.6; +85.5, +80.9, +73.4, +65.9 (vibrations borrowed from the most alike state)
S2427, P4mm, 26.91: +82.8; +82.2, +81.4, +76.1, +69.8 (vibrations borrowed from the most alike state)
S2560, P1, 27.90: +84.4; +83.3, +81.5, +78.7, +75.9 (vibrations borrowed from the most alike state)
S3030, P21/m, 26.91: +91.0; +90.5, +89.4, +87.9, +86.3 (vibrations borrowed from the most alike state)
S3098, Amm2, 26.89: +92.8; +91.7, +90.2, +87.6, +85.1 (vibrations borrowed from the most alike state)
S3191, Pmm2, 26.74: +95.5; +94.4, +92.8, +90.3, +87.8 (vibrations borrowed from the most alike state)

Would TbNd2Zr3 split into other compounds? At each temperature in K, its lowest polymorph, that polymorph's free energy in meV per atom above the products', so that it splits where this is positive, and the reaction:
0 (static): S1, +46.6; TbNd2Zr3 → Tb + 3 Zr + 2 Nd
100: F1, +45.3; TbNd2Zr3 → Tb + 3 Zr + 2 Nd
200: F1, +43.3; TbNd2Zr3 → Tb + 3 Zr + 2 Nd
300: F1, +40.3; TbNd2Zr3 → Tb + 3 Zr + 2 Nd
450: F1, +35.0; TbNd2Zr3 → Tb + 3 Zr + 2 Nd
600: F1, +28.9; TbNd2Zr3 → Tb + 3 Zr + 2 Nd
750: F1, +21.7; TbNd2Zr3 → Tb + 3 Zr + 2 Nd
900: F1, +13.6; TbNd2Zr3 → Tb + 3 Zr + 2 Nd

In this potential, at 100, 200, 300, 450, 600, 750 and 900 K TbNd2Zr3 is unstable, and would split into Nd, Tb and Zr. The products are the lowest mixture of the competing phases at each temperature, as ordered harmonic solids or ideal gases at 1 bar. There are no liquids, so a temperature at which a gas appears is rough. They form no solid solutions, which flatters a hot crystal. Nothing here says how fast it would split.

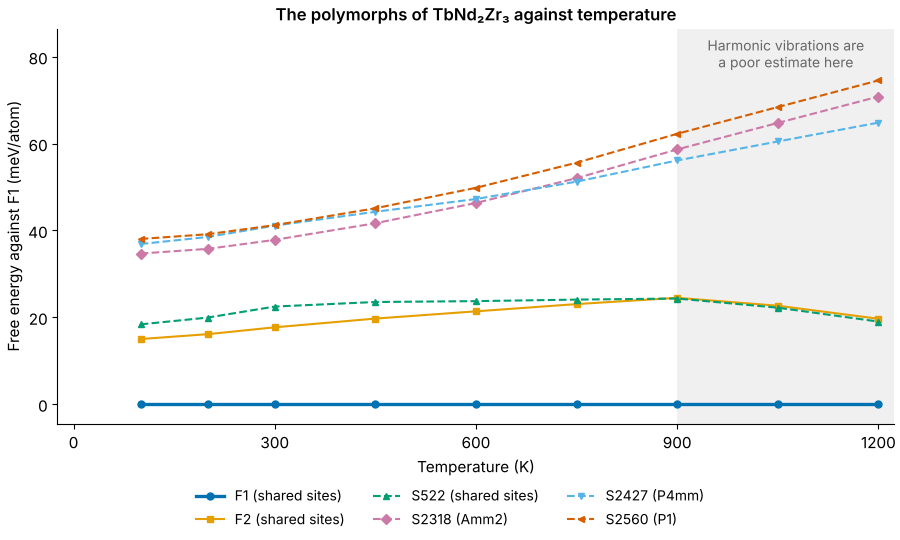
The free energies of the 6 polymorphs that come nearest to the lowest at some temperature up to 900 K, each with harmonic vibrations and any orderings of its own. The lowest is F1 from 100 to 900 K. The next is F2 at 300 K, 17.7 meV/atom higher, and S522 at 900 K, 24.3 meV/atom higher. Dashed lines are rough: S522, S2318, S2427 and S2560 have a like state's vibrations.

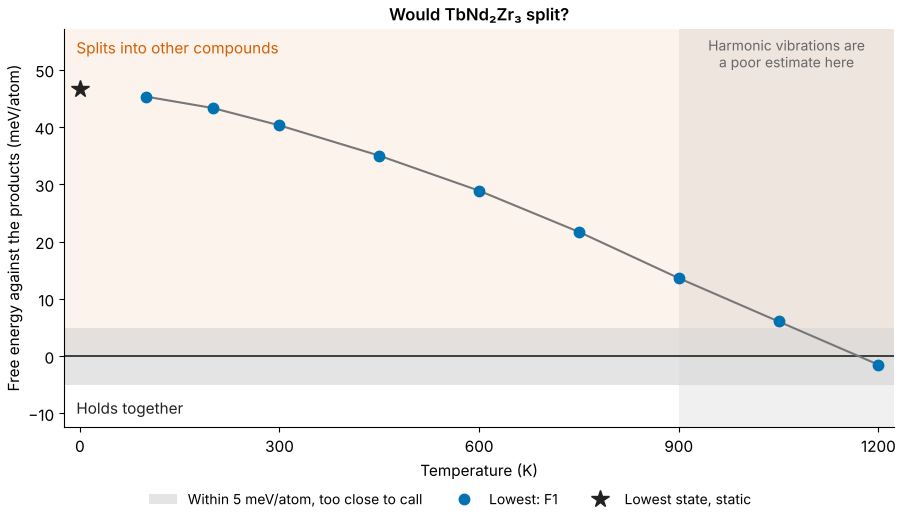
The free energy of the lowest polymorph against the lowest products at each temperature, in the learned potential with harmonic vibrations on both sides. It lies at +40.3 meV/atom at 300 K and +13.6 at 900 K. The products are Nd, Tb and Zr at 300 K, and the same at 900 K. They form no solid solutions, and nothing is allowed to melt.
